# Inelastic neutron scattering: LuGa2W3, polymorph S1

LuGa2W3 is treated as an alloy, with no charges.

The phonons here are calculated in the learned interatomic potential that was used for the structure search.

A neutron that creates a phonon loses that phonon's energy, so the scattering at each momentum transfer Q maps the spectrum. For one mode of angular frequency ω and eigenvector e, the strength is |Σ b·exp(−Q·U·Q/2)·(Q·e)/√m|²·(n + 1)·ħ/(2ω). Σ runs over the primitive cell's N atoms, b is the natural element's coherent scattering length in pymatgen's table, U the atom's mean square displacement, m its mass and n the mode's occupation. The dynamical matrix is taken at Q with the atoms' positions in its phases, so e already holds the phase factor through which the atoms interfere. S(Q, E) is the sum of the strengths in an energy bin, averaged over the directions of Q, and divided by N and by the bin's width. Modes under 0.1 THz are left out.

## Polymorph S1

The phonons are the learned potential's, from a supercell of 2376 atoms. In each of 40 shells of Q, 0.25 1/Å thick, 100 vectors were drawn at random. The table gives S(Q, E) in thousandths of fm² per meV and atom, averaged over ranges of Q in 1/Å. Empty rows are skipped. Below the optical modes the scattering comes from few of the vectors, and is the least sure. Warming fills the low modes, but its thermal factor also weakens every one-phonon line, so the warm spectrum can lie under the cold one at high energies.

| Energy (meV) | 20 K, Q 0 to 2 | 20 K, Q 2 to 4 | 20 K, Q 4 to 6 | 20 K, Q 6 to 8 | 20 K, Q 8 to 10 | 300 K, Q 2 to 10 |
| --- | --- | --- | --- | --- | --- | --- |
| 0.0 to 0.9 | 0.0 | 0.2 | 0.0 | 0.0 | 0.0 | 0.7 |
| 0.9 to 1.8 | 0.0 | 0.7 | 1.5 | 3.5 | 3.7 | 18.5 |
| 1.8 to 2.7 | 0.1 | 0.5 | 6.8 | 18.4 | 8.6 | 64.2 |
| 2.7 to 3.6 | 0.1 | 3.0 | 3.6 | 9.9 | 8.5 | 38.0 |
| 3.6 to 4.4 | 0.1 | 3.4 | 4.7 | 12.4 | 28.3 | 63.1 |
| 4.4 to 5.3 | 0.1 | 2.6 | 5.7 | 13.8 | 30.1 | 57.3 |
| 5.3 to 6.2 | 0.1 | 4.2 | 9.5 | 27.1 | 26.5 | 65.8 |
| 6.2 to 7.1 | 0.2 | 5.2 | 12.4 | 28.9 | 38.3 | 73.2 |
| 7.1 to 8.0 | 0.2 | 11.1 | 23.4 | 53.0 | 65.1 | 118.9 |
| 8.0 to 8.9 | 0.8 | 23.6 | 57.0 | 114.5 | 178.6 | 258.2 |
| 8.9 to 9.8 | 2.4 | 43.9 | 112.3 | 224.5 | 335.2 | 447.0 |
| 9.8 to 10.7 | 1.8 | 32.1 | 83.3 | 158.7 | 272.2 | 313.9 |
| 10.7 to 11.6 | 0.9 | 23.1 | 53.8 | 99.3 | 167.1 | 184.6 |
| 11.6 to 12.4 | 0.7 | 17.3 | 48.7 | 80.9 | 129.5 | 146.3 |
| 12.4 to 13.3 | 0.8 | 14.3 | 41.5 | 70.6 | 116.9 | 123.5 |
| 13.3 to 14.2 | 1.0 | 13.9 | 41.8 | 69.0 | 111.1 | 114.9 |
| 14.2 to 15.1 | 1.2 | 18.5 | 49.2 | 80.6 | 140.2 | 133.4 |
| 15.1 to 16.0 | 1.3 | 20.7 | 59.5 | 100.8 | 172.5 | 158.7 |
| 16.0 to 16.9 | 1.5 | 21.1 | 55.7 | 107.8 | 163.2 | 151.9 |
| 16.9 to 17.8 | 2.1 | 22.8 | 60.1 | 113.6 | 172.1 | 155.4 |
| 17.8 to 18.7 | 2.9 | 22.6 | 58.4 | 107.0 | 167.4 | 140.8 |
| 18.7 to 19.6 | 3.7 | 21.4 | 60.4 | 100.3 | 160.5 | 129.3 |
| 19.6 to 20.5 | 1.7 | 12.8 | 33.2 | 63.3 | 98.5 | 79.2 |
| 20.5 to 21.3 | 1.6 | 9.7 | 26.7 | 47.0 | 74.7 | 59.0 |
| 21.3 to 22.2 | 0.9 | 6.4 | 14.7 | 30.4 | 45.6 | 35.4 |
| 22.2 to 23.1 | 1.9 | 7.8 | 22.5 | 42.3 | 69.2 | 50.1 |
| 23.1 to 24.0 | 4.1 | 18.1 | 48.4 | 86.4 | 148.0 | 103.5 |
| 24.0 to 24.9 | 4.1 | 22.7 | 59.7 | 114.0 | 174.9 | 123.8 |
| 24.9 to 25.8 | 2.9 | 16.3 | 37.6 | 67.6 | 112.2 | 76.7 |
| 25.8 to 26.7 | 1.7 | 6.4 | 19.7 | 37.4 | 57.2 | 38.2 |
| 26.7 to 27.6 | 2.3 | 10.3 | 27.1 | 55.9 | 75.8 | 52.6 |
| 27.6 to 28.5 | 3.2 | 10.7 | 28.4 | 54.3 | 93.3 | 56.3 |
| 28.5 to 29.3 | 2.1 | 6.4 | 21.6 | 39.5 | 63.0 | 36.7 |
| 32.9 to 33.8 | 0.8 | 2.6 | 8.9 | 17.9 | 28.8 | 16.7 |
| 33.8 to 34.7 | 4.4 | 19.3 | 49.8 | 110.3 | 163.0 | 97.7 |

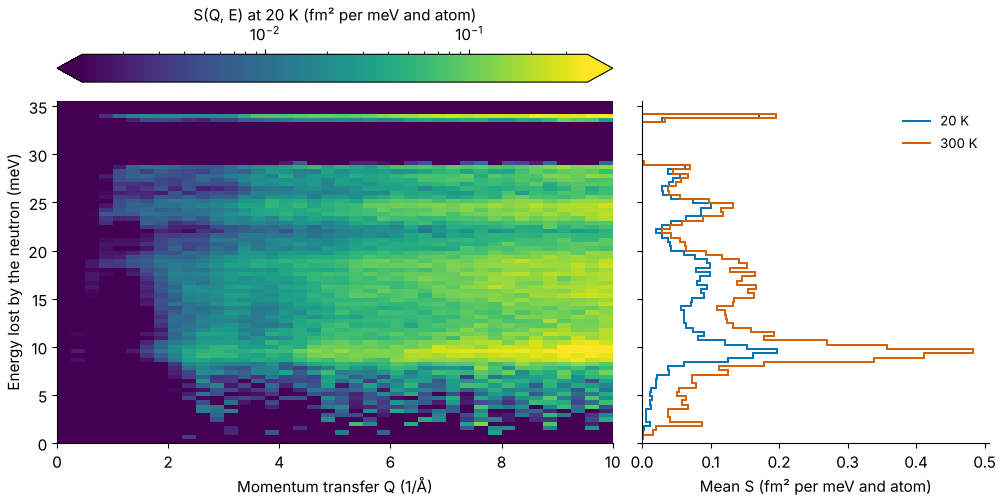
The coherent one-phonon scattering by a powder of S1 at 20 K (left, on a logarithmic scale), and its mean over Q from 2 to 10 1/Å at two temperatures (right). The speckle comes from sampling 100 vectors in each shell of Q.

These are the peaks of the mean spectrum at 20 K. A peak is a bin, 0.44 meV wide, that stands over three combined standard errors above the dip between it and any higher one. The search starts after the first bin that lies wholly above 0.1 THz, and at most the ten highest are listed.

| Energy (meV) | THz | S (fm² per meV and atom) | Standard error of S over ten batches of directions |
| --- | --- | --- | --- |
| 9.6 | 2.31 | 0.1967 | ±0.0047 |
| 16.2 | 3.92 | 0.0942 | ±0.0029 |
| 17.6 | 4.25 | 0.0990 | ±0.0025 |
| 18.5 | 4.46 | 0.0987 | ±0.0010 |
| 24.7 | 5.97 | 0.0999 | ±0.0021 |
| 27.8 | 6.72 | 0.0553 | ±0.0022 |
| 28.7 | 6.93 | 0.0629 | ±0.0023 |
| 34.0 | 8.22 | 0.1712 | ±0.0049 |

## Limits

The bars cover the sampling alone. Incoherent scattering, absorption, scattering by several phonons and the modes' widths are left out, as is which Q and E an instrument can reach.
